# The search for the structures of Os5Pd3

Os5Pd3 is treated as an alloy, with no charges. A search relaxed 44143 starts, in cells of up to 64 atoms, and found 4719 distinct states, numbered from the lowest. These energies come from a learned interatomic potential, not from DFT, and are for static structures at zero pressure. They are in meV per atom above the lowest state. A structure is given by its space group, its conventional cell in Å and degrees, and one atom of each site, with its Wyckoff position and fractional coordinates. Wave vectors and meshes refer to the primitive cell that was calculated, which isn't always the one printed. An atom's neighbours are those within 1.2 times the distance of its nearest, with each distance scaled by the two atoms' covalent radii, and any within the sum of those radii.

## The course of the search

Of the states, 5 lie within 5 meV/atom of the lowest, 8 within 10, 70 within 25, 390 within 50 and 2434 within 100. After the first search, 3 more lineages each began from starts of their own, and then all were merged. Before the merger the first search ended at +16.3 meV/atom, and the others at +33.2, +45.4 and +41.1. No start reached the lowest state directly: it came from changing or reordering another, so a lower state may well exist. Within 50 meV/atom of it, starts reached 390 states, 165 of them only once and 45 twice. By the Chao1 estimate about 294 more in that range were missed.

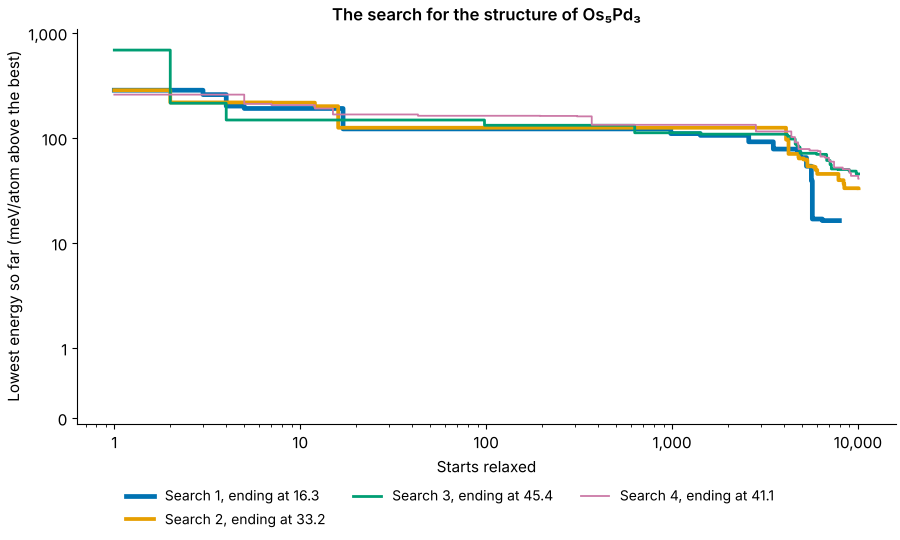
The lowest energy against the number of starts in 4 independent searches, which ended at 16.3, 33.2, 45.4 and 41.1 meV/atom above the lowest state. They were then merged, and 5,940 more starts, not shown, lowered it by 16.3 meV/atom. The energy axis is linear up to 1 meV/atom and logarithmic above.

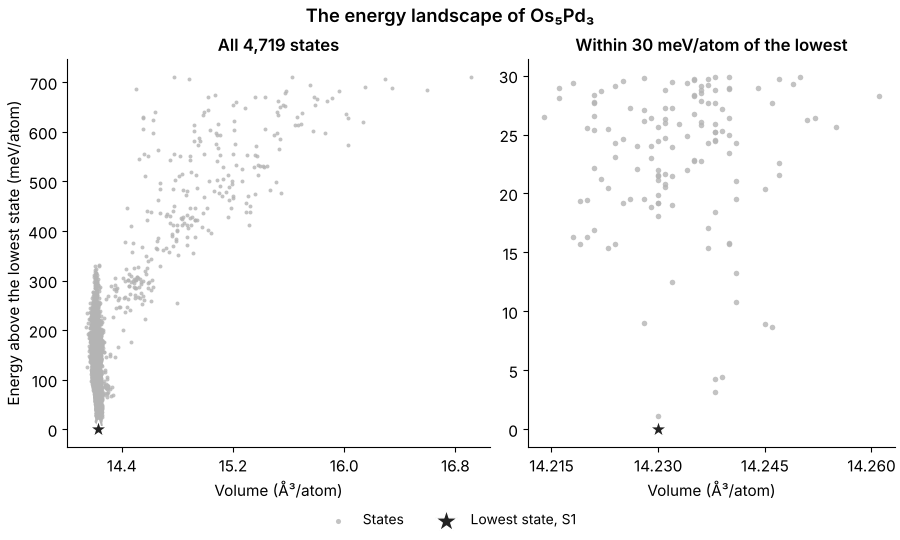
The energy and volume of the 4,719 states that the search relaxed fully, of which 133 lie within 30 meV/atom of the lowest. The lowest, S1, has space group R3m and 14.23 Å³/atom. Only the lower starts were followed to the end, so high states are under-counted.

## The low-lying structures

S1, with 16 atoms in the cell that was calculated:
R3m; a 2.736, b 2.736, c 105.364, α 90.0, β 90.0, γ 120.0
Pd 3a 0.667 0.333 0.094
Pd 3a 0.333 0.667 0.137
Pd 3a 0.000 0.000 0.115
Pd 3a 0.333 0.667 0.072
Pd 3a 0.000 0.000 0.051
Pd 3a 0.333 0.667 0.029
Os 3a 0.333 0.667 0.260
Os 3a 0.000 0.000 0.322
Os 3a 0.333 0.667 0.301
Os 3a 0.000 0.000 0.281
Os 3a 0.333 0.667 0.178
Os 3a 0.000 0.000 0.240
Os 3a 0.333 0.667 0.219
Os 3a 0.000 0.000 0.199
Os 3a 0.000 0.000 0.158
Os 3a 0.667 0.333 0.008
Os has 12 neighbours at 2.63–2.74 Å; Pd has 12 neighbours at 2.72–2.77 Å.
Volume 14.23 Å³/atom. Energy 0.0 meV/atom.

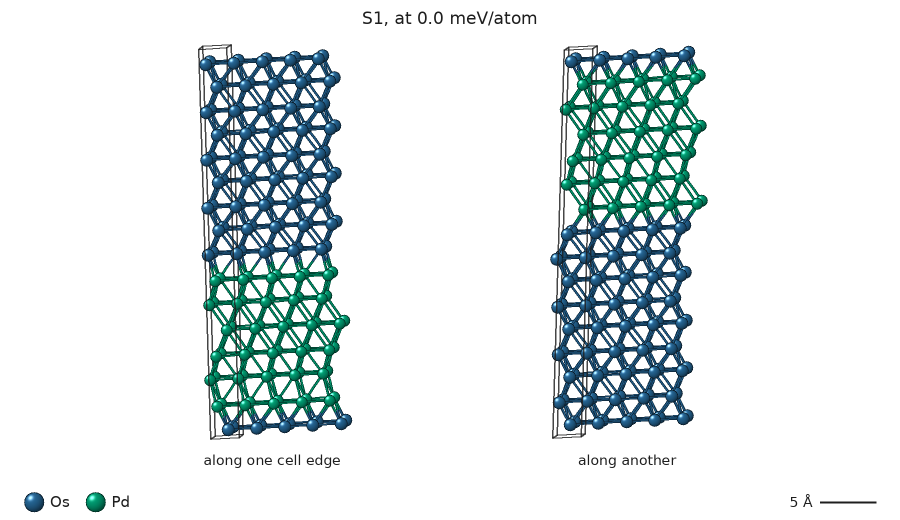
S1, at 0.0 meV/atom, seen along one cell edge (left) and along another (right), with its smallest cell outlined.

S2, with 16 atoms in the cell that was calculated:
Cm; a 4.736, b 2.734, c 35.199, α 90.0, β 92.6, γ 90.0
Pd 2a 0.918 0.500 0.282
Pd 2a 0.794 0.000 0.411
Pd 2a 0.106 0.000 0.346
Pd 2a 0.730 0.000 0.217
Pd 2a 0.042 0.000 0.153
Pd 2a 0.688 0.000 0.088
Os 2a 0.252 0.000 0.781
Os 2a 0.147 0.500 0.965
Os 2a 0.294 0.000 0.904
Os 2a 0.106 0.500 0.842
Os 2a 0.169 0.000 0.535
Os 2a 0.065 0.500 0.719
Os 2a 0.211 0.000 0.658
Os 2a 0.023 0.500 0.596
Os 2a 0.982 0.500 0.475
Os 2a 0.834 0.500 0.025
Os has 12 neighbours at 2.63–2.75 Å; Pd has 12 neighbours at 2.72–2.77 Å.
Volume 14.23 Å³/atom. Energy +1.1 meV/atom.

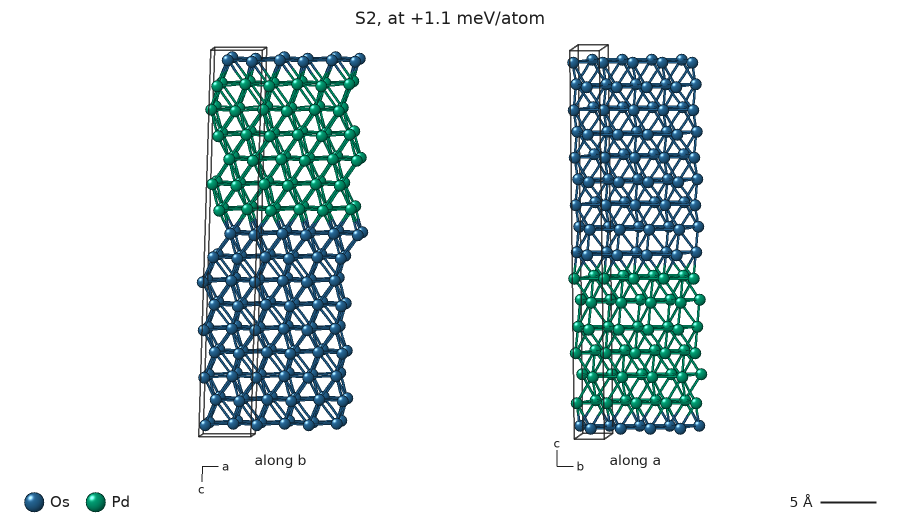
S2, at +1.1 meV/atom, seen along b (left) and along a (right), with its conventional cell outlined.

S3, with 16 atoms in the cell that was calculated:
R-3m; a 2.736, b 2.736, c 105.447, α 90.0, β 90.0, γ 120.0
Pd 6c 0.333 0.667 0.989
Pd 6c 0.333 0.667 0.946
Pd 6c 0.000 0.000 0.968
Os 6c 0.333 0.667 0.823
Os 6c 0.000 0.000 0.762
Os 6c 0.333 0.667 0.782
Os 6c 0.000 0.000 0.803
Os 6c 0.000 0.000 0.925
Os has 12 neighbours at 2.63–2.74 Å; Pd has 12 neighbours at 2.73–2.78 Å.
Volume 14.24 Å³/atom. Energy +3.2 meV/atom.

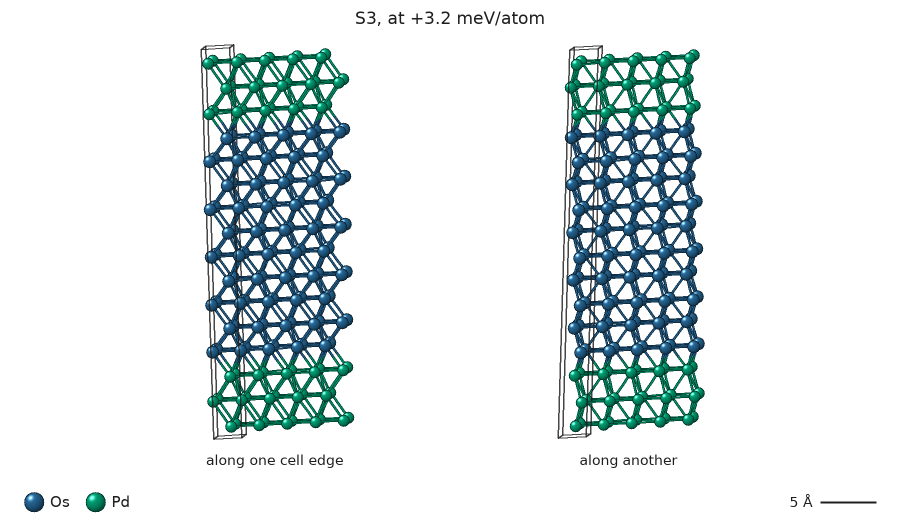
S3, at +3.2 meV/atom, seen along one cell edge (left) and along another (right), with its smallest cell outlined.

S4, with 16 atoms in the cell that was calculated:
P3m1; a 2.734, b 2.734, c 35.198, α 90.0, β 90.0, γ 120.0
Pd 1b 0.333 0.667 0.715
Pd 1b 0.333 0.667 0.585
Pd 1c 0.667 0.333 0.650
Pd 1a 0.000 0.000 0.779
Pd 1b 0.333 0.667 0.844
Pd 1a 0.000 0.000 0.908
Os 1c 0.667 0.333 0.216
Os 1a 0.000 0.000 0.031
Os 1c 0.667 0.333 0.093
Os 1a 0.000 0.000 0.154
Os 1c 0.667 0.333 0.461
Os 1a 0.000 0.000 0.277
Os 1c 0.667 0.333 0.338
Os 1a 0.000 0.000 0.400
Os 1a 0.000 0.000 0.521
Os 1c 0.667 0.333 0.971
Os has 12 neighbours at 2.63–2.75 Å; Pd has 12 neighbours at 2.72–2.77 Å.
Volume 14.24 Å³/atom. Energy +4.2 meV/atom.

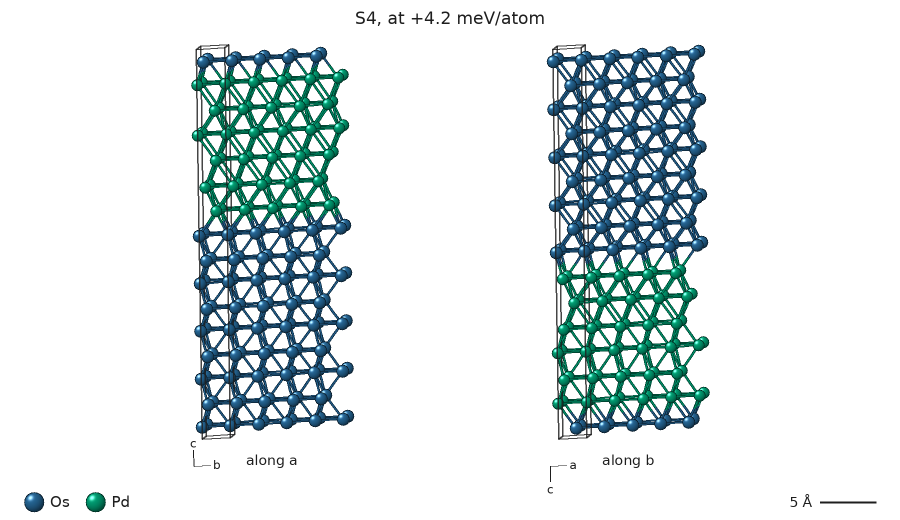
S4, at +4.2 meV/atom, seen along a (left) and along b (right), with its conventional cell outlined.

S5, with 16 atoms in the cell that was calculated:
R3m; a 2.734, b 2.734, c 105.590, α 90.0, β 90.0, γ 120.0
Pd 3a 0.000 0.000 0.233
Pd 3a 0.000 0.000 0.190
Pd 3a 0.667 0.333 0.212
Pd 3a 0.333 0.667 0.255
Pd 3a 0.667 0.333 0.276
Pd 3a 0.333 0.667 0.298
Os 3a 0.333 0.667 0.067
Os 3a 0.667 0.333 0.005
Os 3a 0.333 0.667 0.026
Os 3a 0.667 0.333 0.046
Os 3a 0.333 0.667 0.149
Os 3a 0.667 0.333 0.087
Os 3a 0.333 0.667 0.108
Os 3a 0.667 0.333 0.128
Os 3a 0.667 0.333 0.169
Os 3a 0.000 0.000 0.319
Os has 12 neighbours at 2.63–2.75 Å; Pd has 12 neighbours at 2.72–2.78 Å.
Volume 14.24 Å³/atom. Energy +4.4 meV/atom.

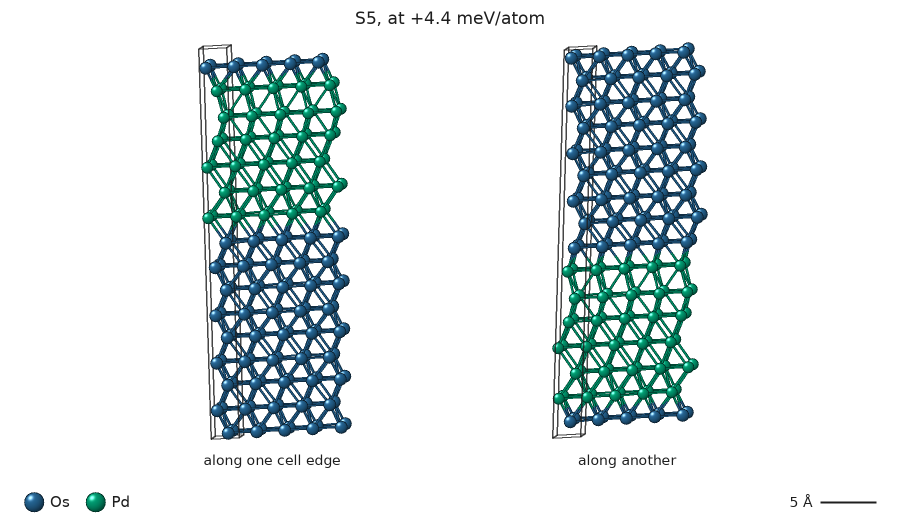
S5, at +4.4 meV/atom, seen along one cell edge (left) and along another (right), with its smallest cell outlined.

S6, with 16 atoms in the cell that was calculated:
Cm; a 4.732, b 2.732, c 35.306, α 90.0, β 92.6, γ 90.0
Pd 2a 0.137 0.000 0.467
Pd 2a 0.095 0.000 0.337
Pd 2a 0.283 0.500 0.402
Pd 2a 0.324 0.500 0.531
Pd 2a 0.512 0.000 0.595
Pd 2a 0.367 0.500 0.660
Os 2a 0.638 0.000 0.968
Os 2a 0.242 0.000 0.784
Os 2a 0.596 0.000 0.845
Os 2a 0.284 0.000 0.907
Os 2a 0.221 0.500 0.213
Os 2a 0.825 0.500 0.029
Os 2a 0.179 0.500 0.091
Os 2a 0.867 0.500 0.152
Os 2a 0.907 0.500 0.273
Os 2a 0.555 0.000 0.724
Os has 12 neighbours at 2.64–2.75 Å; Pd has 12 neighbours at 2.73–2.78 Å.
Volume 14.25 Å³/atom. Energy +8.7 meV/atom.

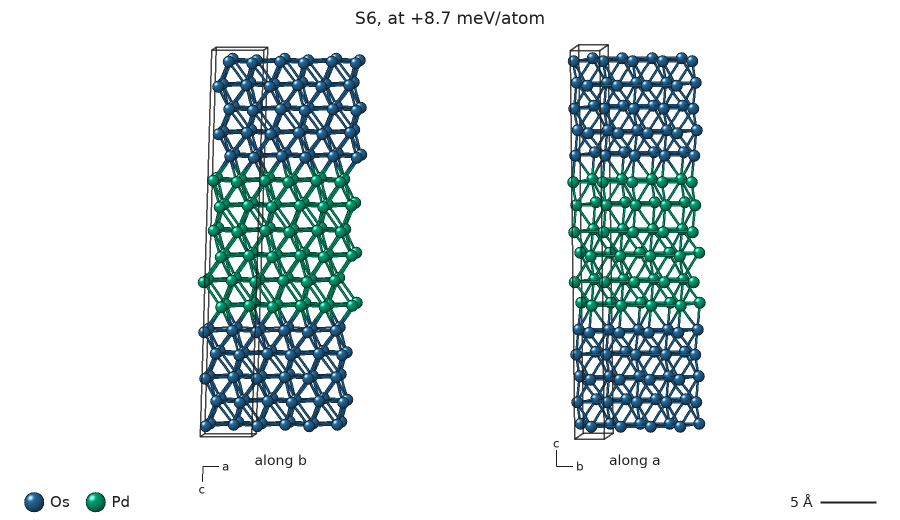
S6, at +8.7 meV/atom, seen along b (left) and along a (right), with its conventional cell outlined.

S7, with 16 atoms in the cell that was calculated:
R-3m; a 2.732, b 2.732, c 105.785, α 90.0, β 90.0, γ 120.0
Pd 6c 0.000 0.000 0.156
Pd 6c 0.000 0.000 0.113
Pd 6c 0.333 0.667 0.135
Os 6c 0.333 0.667 0.323
Os 6c 0.000 0.000 0.262
Os 6c 0.333 0.667 0.282
Os 6c 0.000 0.000 0.303
Os 6c 0.333 0.667 0.092
Os has 12 neighbours at 2.64–2.75 Å; Pd has 12 neighbours at 2.73–2.78 Å.
Volume 14.24 Å³/atom. Energy +8.9 meV/atom.

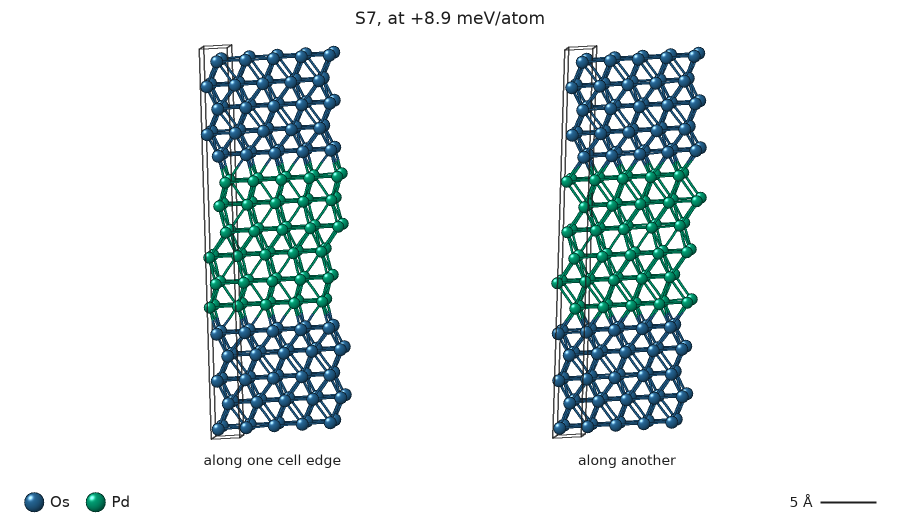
S7, at +8.9 meV/atom, seen along one cell edge (left) and along another (right), with its smallest cell outlined.

S8, with 64 atoms in the cell that was calculated:
Cm; a 70.728, b 2.734, c 9.475, α 90.0, β 96.4, γ 90.0
Pd 2a 0.127 0.000 0.787
Pd 2a 0.192 0.500 0.759
Pd 2a 0.160 0.500 0.897
Pd 2a 0.095 0.500 0.677
Pd 2a 0.063 0.500 0.817
Pd 2a 0.031 0.500 0.626
Pd 2a 0.127 0.500 0.037
Pd 2a 0.192 0.000 0.008
Pd 2a 0.160 0.000 0.147
Pd 2a 0.095 0.000 0.926
Pd 2a 0.063 0.000 0.065
Pd 2a 0.128 0.000 0.287
Pd 2a 0.192 0.500 0.258
Pd 2a 0.160 0.500 0.397
Pd 2a 0.095 0.500 0.176
Pd 2a 0.063 0.500 0.316
Pd 2a 0.031 0.500 0.119
Pd 2a 0.127 0.500 0.537
Pd 2a 0.223 0.500 0.618
Pd 2a 0.192 0.000 0.506
Pd 2a 0.160 0.000 0.648
Pd 2a 0.095 0.000 0.427
Pd 2a 0.063 0.000 0.565
Pd 2a 0.031 0.000 0.373
Os 2a 0.377 0.500 0.079
Os 2a 0.469 0.000 0.072
Os 2a 0.439 0.500 0.130
Os 2a 0.408 0.000 0.021
Os 2a 0.254 0.500 0.976
Os 2a 0.347 0.000 0.970
Os 2a 0.316 0.500 0.028
Os 2a 0.285 0.000 0.919
Os 2a 0.224 0.000 0.874
Os 2a 0.500 0.500 0.679
Os 2a 0.377 0.000 0.329
Os 2a 0.469 0.500 0.322
Os 2a 0.439 0.000 0.380
Os 2a 0.408 0.500 0.271
Os 2a 0.254 0.000 0.226
Os 2a 0.346 0.500 0.220
Os 2a 0.316 0.000 0.278
Os 2a 0.285 0.500 0.169
Os 2a 0.224 0.500 0.118
Os 2a 0.000 0.500 0.931
Os 2a 0.030 0.000 0.871
Os 2a 0.377 0.500 0.579
Os 2a 0.469 0.000 0.572
Os 2a 0.439 0.500 0.630
Os 2a 0.408 0.000 0.521
Os 2a 0.254 0.500 0.477
Os 2a 0.346 0.000 0.470
Os 2a 0.316 0.500 0.528
Os 2a 0.285 0.000 0.419
Os 2a 0.224 0.000 0.362
Os 2a 0.499 0.500 0.181
Os 2a 0.377 0.000 0.829
Os 2a 0.470 0.500 0.822
Os 2a 0.439 0.000 0.880
Os 2a 0.408 0.500 0.771
Os 2a 0.255 0.000 0.727
Os 2a 0.346 0.500 0.720
Os 2a 0.316 0.000 0.778
Os 2a 0.285 0.500 0.670
Os 2a 0.499 0.000 0.430
Os has 12 neighbours at 2.63–2.79 Å; Pd has 12 neighbours at 2.67–2.79 Å.
Volume 14.23 Å³/atom. Energy +9.0 meV/atom.

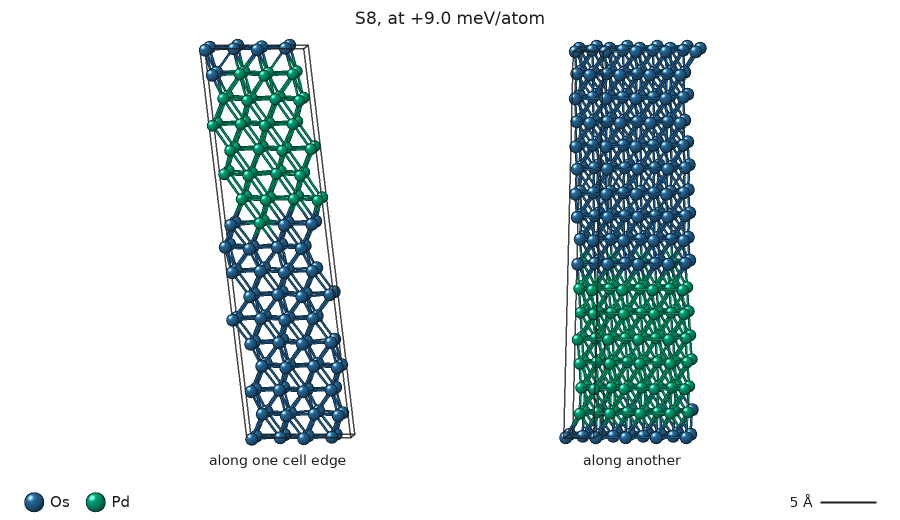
S8, at +9.0 meV/atom, seen along one cell edge (left) and along another (right), with its smallest cell outlined.

S9, with 16 atoms in the cell that was calculated:
R3m; a 2.735, b 2.735, c 105.550, α 90.0, β 90.0, γ 120.0
Pd 3a 0.333 0.667 0.430
Pd 3a 0.333 0.667 0.473
Pd 3a 0.667 0.333 0.451
Pd 3a 0.000 0.000 0.408
Pd 3a 0.667 0.333 0.387
Pd 3a 0.000 0.000 0.365
Os 3a 0.000 0.000 0.596
Os 3a 0.667 0.333 0.658
Os 3a 0.000 0.000 0.637
Os 3a 0.667 0.333 0.617
Os 3a 0.333 0.667 0.514
Os 3a 0.667 0.333 0.576
Os 3a 0.000 0.000 0.556
Os 3a 0.667 0.333 0.535
Os 3a 0.667 0.333 0.494
Os 3a 0.333 0.667 0.344
Os has 12 neighbours at 2.62–2.73 Å; Pd has 12 neighbours at 2.72–2.78 Å.
Volume 14.24 Å³/atom. Energy +10.8 meV/atom.

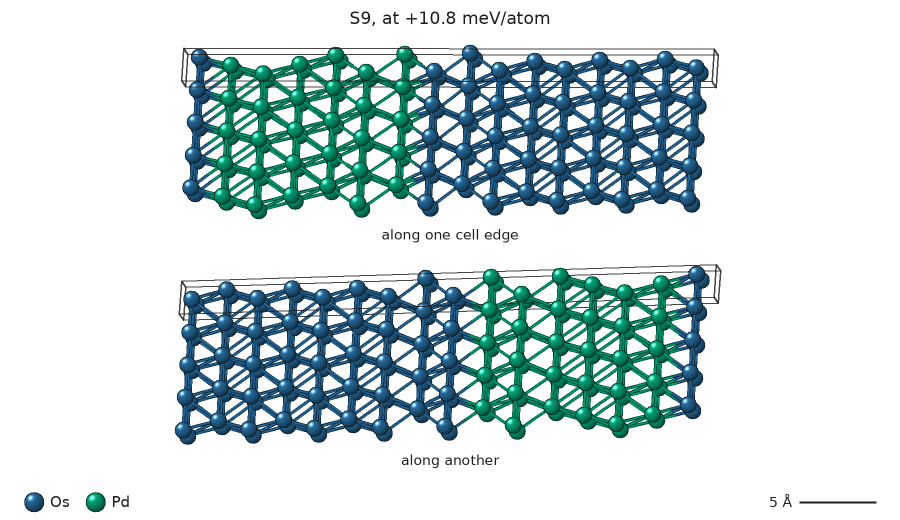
S9, at +10.8 meV/atom, seen along one cell edge (above) and along another (below), with its smallest cell outlined.

S10, with 16 atoms in the cell that was calculated:
R3m; a 2.734, b 2.734, c 105.522, α 90.0, β 90.0, γ 120.0
Pd 3a 0.667 0.333 0.073
Pd 3a 0.333 0.667 0.116
Pd 3a 0.000 0.000 0.094
Pd 3a 0.333 0.667 0.051
Pd 3a 0.000 0.000 0.030
Pd 3a 0.333 0.667 0.008
Os 3a 0.333 0.667 0.239
Os 3a 0.000 0.000 0.300
Os 3a 0.333 0.667 0.280
Os 3a 0.000 0.000 0.259
Os 3a 0.333 0.667 0.157
Os 3a 0.000 0.000 0.218
Os 3a 0.333 0.667 0.198
Os 3a 0.000 0.000 0.178
Os 3a 0.667 0.333 0.136
Os 3a 0.333 0.667 0.320
Os has 12 neighbours at 2.63–2.73 Å; Pd has 12 neighbours at 2.71–2.77 Å.
Volume 14.23 Å³/atom. Energy +12.5 meV/atom.

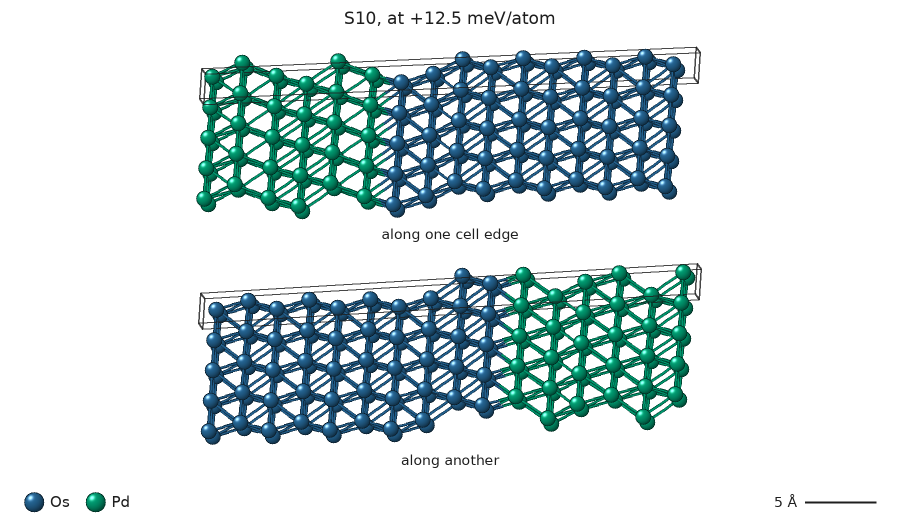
S10, at +12.5 meV/atom, seen along one cell edge (above) and along another (below), with its smallest cell outlined.

S11, with 16 atoms in the cell that was calculated:
R3m; a 2.734, b 2.734, c 105.570, α 90.0, β 90.0, γ 120.0
Pd 3a 0.000 0.000 0.764
Pd 3a 0.667 0.333 0.807
Pd 3a 0.333 0.667 0.786
Pd 3a 0.667 0.333 0.743
Pd 3a 0.333 0.667 0.721
Pd 3a 0.667 0.333 0.700
Os 3a 0.000 0.000 0.931
Os 3a 0.333 0.667 0.992
Os 3a 0.000 0.000 0.972
Os 3a 0.333 0.667 0.951
Os 3a 0.667 0.333 0.848
Os 3a 0.333 0.667 0.910
Os 3a 0.667 0.333 0.889
Os 3a 0.333 0.667 0.869
Os 3a 0.333 0.667 0.828
Os 3a 0.333 0.667 0.679
Os has 12 neighbours at 2.63–2.73 Å; Pd has 12 neighbours at 2.73–2.78 Å.
Volume 14.24 Å³/atom. Energy +13.2 meV/atom.

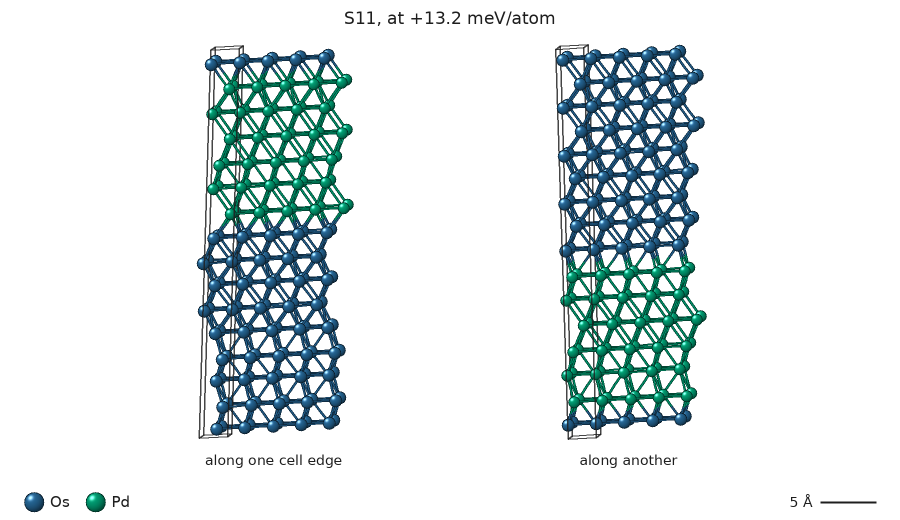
S11, at +13.2 meV/atom, seen along one cell edge (left) and along another (right), with its smallest cell outlined.

S12, with 16 atoms in the cell that was calculated:
R3m; a 2.732, b 2.732, c 105.719, α 90.0, β 90.0, γ 120.0
Pd 3a 0.333 0.667 0.128
Pd 3a 0.333 0.667 0.171
Pd 3a 0.000 0.000 0.149
Pd 3a 0.667 0.333 0.106
Pd 3a 0.000 0.000 0.085
Pd 3a 0.667 0.333 0.063
Os 3a 0.000 0.000 0.294
Os 3a 0.667 0.333 0.022
Os 3a 0.333 0.667 0.002
Os 3a 0.333 0.667 0.315
Os 3a 0.000 0.000 0.212
Os 3a 0.333 0.667 0.274
Os 3a 0.000 0.000 0.253
Os 3a 0.333 0.667 0.233
Os 3a 0.667 0.333 0.192
Os 3a 0.333 0.667 0.042
Os has 12 neighbours at 2.63–2.74 Å; Pd has 12 neighbours at 2.72–2.77 Å.
Volume 14.24 Å³/atom. Energy +15.4 meV/atom.

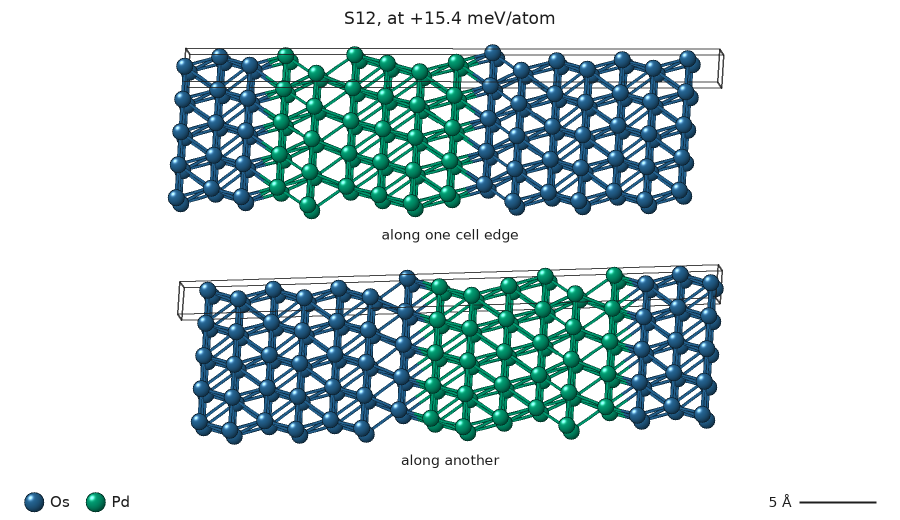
S12, at +15.4 meV/atom, seen along one cell edge (above) and along another (below), with its smallest cell outlined.

S13, with 16 atoms in the cell that was calculated:
R3m; a 2.736, b 2.736, c 105.278, α 90.0, β 90.0, γ 120.0
Pd 3a 0.333 0.667 0.145
Pd 3a 0.000 0.000 0.123
Pd 3a 0.667 0.333 0.102
Pd 3a 0.667 0.333 0.250
Pd 3a 0.667 0.333 0.166
Pd 3a 0.000 0.000 0.228
Os 3a 0.000 0.000 0.080
Os 3a 0.667 0.333 0.332
Os 3a 0.667 0.333 0.060
Os 3a 0.000 0.000 0.040
Os 3a 0.667 0.333 0.019
Os 3a 0.333 0.667 0.312
Os 3a 0.667 0.333 0.291
Os 3a 0.333 0.667 0.271
Os 3a 0.667 0.333 0.207
Os 3a 0.000 0.000 0.187
Os has 12 neighbours at 2.60–2.74 Å; Pd has 12 neighbours at 2.72–2.79 Å.
Volume 14.22 Å³/atom. Energy +15.4 meV/atom.

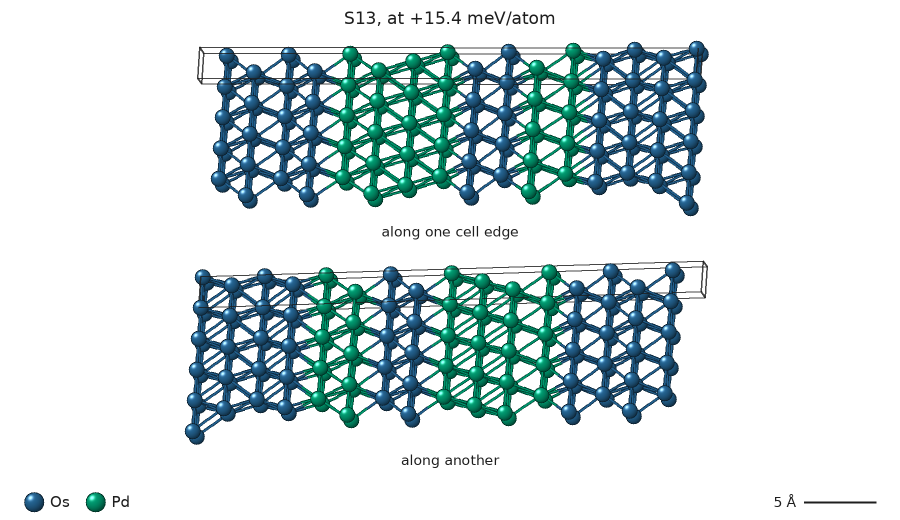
S13, at +15.4 meV/atom, seen along one cell edge (above) and along another (below), with its smallest cell outlined.

S14, with 64 atoms in the cell that was calculated:
Cm; a 70.677, b 2.735, c 9.474, α 90.0, β 96.4, γ 90.0
Pd 2a 0.130 0.000 0.783
Pd 2a 0.226 0.000 0.870
Pd 2a 0.194 0.500 0.757
Pd 2a 0.162 0.500 0.899
Pd 2a 0.099 0.500 0.675
Pd 2a 0.066 0.500 0.817
Pd 2a 0.034 0.500 0.627
Pd 2a 0.130 0.500 0.037
Pd 2a 0.195 0.000 0.010
Pd 2a 0.162 0.000 0.149
Pd 2a 0.098 0.000 0.925
Pd 2a 0.066 0.000 0.065
Pd 2a 0.130 0.000 0.292
Pd 2a 0.195 0.500 0.259
Pd 2a 0.162 0.500 0.399
Pd 2a 0.098 0.500 0.175
Pd 2a 0.067 0.500 0.316
Pd 2a 0.034 0.500 0.119
Pd 2a 0.226 0.500 0.615
Pd 2a 0.194 0.000 0.507
Pd 2a 0.162 0.000 0.646
Pd 2a 0.099 0.000 0.428
Pd 2a 0.066 0.000 0.565
Pd 2a 0.034 0.000 0.373
Os 2a 0.380 0.500 0.079
Os 2a 0.472 0.000 0.072
Os 2a 0.442 0.500 0.130
Os 2a 0.411 0.000 0.021
Os 2a 0.257 0.500 0.976
Os 2a 0.349 0.000 0.970
Os 2a 0.319 0.500 0.028
Os 2a 0.288 0.000 0.919
Os 2a 0.003 0.000 0.679
Os 2a 0.380 0.000 0.329
Os 2a 0.472 0.500 0.322
Os 2a 0.442 0.000 0.380
Os 2a 0.411 0.500 0.271
Os 2a 0.257 0.000 0.226
Os 2a 0.349 0.500 0.220
Os 2a 0.319 0.000 0.278
Os 2a 0.288 0.500 0.168
Os 2a 0.227 0.500 0.124
Os 2a 0.003 0.500 0.931
Os 2a 0.033 0.000 0.871
Os 2a 0.380 0.500 0.579
Os 2a 0.472 0.000 0.572
Os 2a 0.442 0.500 0.630
Os 2a 0.411 0.000 0.521
Os 2a 0.257 0.500 0.477
Os 2a 0.349 0.000 0.470
Os 2a 0.319 0.500 0.527
Os 2a 0.288 0.000 0.418
Os 2a 0.227 0.000 0.360
Os 2a 0.002 0.000 0.181
Os 2a 0.380 0.000 0.829
Os 2a 0.473 0.500 0.822
Os 2a 0.442 0.000 0.880
Os 2a 0.411 0.500 0.771
Os 2a 0.258 0.000 0.728
Os 2a 0.349 0.500 0.720
Os 2a 0.319 0.000 0.778
Os 2a 0.288 0.500 0.669
Os 2a 0.130 0.500 0.537
Os 2a 0.002 0.500 0.430
Os has 12 neighbours at 2.62–2.81 Å; Pd has 12 neighbours at 2.66–2.81 Å.
Volume 14.22 Å³/atom. Energy +15.7 meV/atom.

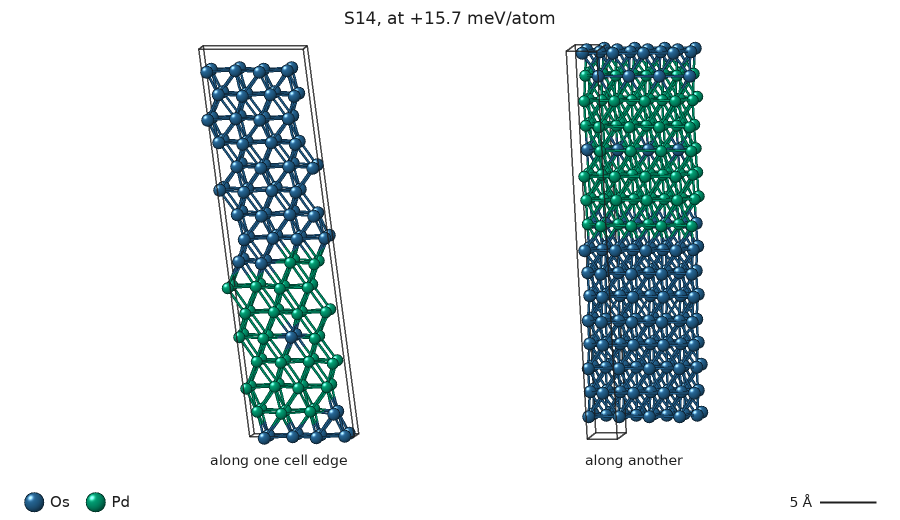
S14, at +15.7 meV/atom, seen along one cell edge (left) and along another (right), with its smallest cell outlined.

S15, with 16 atoms in the cell that was calculated:
P3m1; a 2.734, b 2.734, c 35.206, α 90.0, β 90.0, γ 120.0
Pd 1a 0.000 0.000 0.718
Pd 1b 0.333 0.667 0.589
Pd 1c 0.667 0.333 0.654
Pd 1c 0.667 0.333 0.783
Pd 1b 0.333 0.667 0.847
Pd 1c 0.667 0.333 0.912
Os 1b 0.333 0.667 0.220
Os 1c 0.667 0.333 0.035
Os 1b 0.333 0.667 0.098
Os 1c 0.667 0.333 0.159
Os 1b 0.333 0.667 0.466
Os 1c 0.667 0.333 0.282
Os 1b 0.333 0.667 0.343
Os 1c 0.667 0.333 0.405
Os 1c 0.667 0.333 0.526
Os 1a 0.000 0.000 0.975
Os has 12 neighbours at 2.63–2.73 Å; Pd has 12 neighbours at 2.71–2.77 Å.
Volume 14.24 Å³/atom. Energy +15.7 meV/atom.

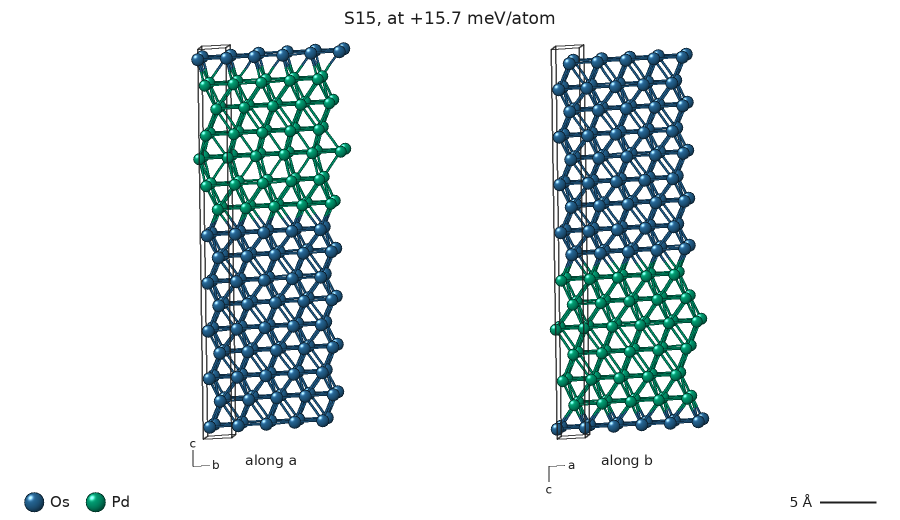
S15, at +15.7 meV/atom, seen along a (left) and along b (right), with its conventional cell outlined.

S16, with 64 atoms in the cell that was calculated:
Cm; a 70.251, b 2.735, c 9.478, α 90.0, β 91.2, γ 90.0
Pd 2a 0.142 0.000 0.188
Pd 2a 0.206 0.500 0.119
Pd 2a 0.110 0.500 0.100
Pd 2a 0.078 0.000 0.012
Pd 2a 0.046 0.500 0.090
Pd 2a 0.142 0.500 0.438
Pd 2a 0.207 0.000 0.369
Pd 2a 0.174 0.500 0.274
Pd 2a 0.110 0.000 0.350
Pd 2a 0.078 0.500 0.262
Pd 2a 0.045 0.000 0.340
Pd 2a 0.142 0.000 0.688
Pd 2a 0.207 0.500 0.618
Pd 2a 0.174 0.000 0.528
Pd 2a 0.110 0.500 0.600
Pd 2a 0.078 0.000 0.512
Pd 2a 0.045 0.500 0.590
Pd 2a 0.143 0.500 0.940
Pd 2a 0.238 0.500 0.792
Pd 2a 0.206 0.000 0.873
Pd 2a 0.174 0.500 0.782
Pd 2a 0.110 0.000 0.851
Pd 2a 0.078 0.500 0.762
Pd 2a 0.046 0.000 0.840
Os 2a 0.392 0.500 0.149
Os 2a 0.484 0.000 0.081
Os 2a 0.453 0.500 0.159
Os 2a 0.422 0.000 0.071
Os 2a 0.268 0.500 0.129
Os 2a 0.361 0.000 0.061
Os 2a 0.330 0.500 0.140
Os 2a 0.299 0.000 0.052
Os 2a 0.238 0.000 0.046
Os 2a 0.174 0.000 0.028
Os 2a 0.014 0.000 0.169
Os 2a 0.392 0.000 0.399
Os 2a 0.484 0.500 0.331
Os 2a 0.453 0.000 0.409
Os 2a 0.422 0.500 0.321
Os 2a 0.269 0.000 0.379
Os 2a 0.361 0.500 0.311
Os 2a 0.330 0.000 0.390
Os 2a 0.299 0.500 0.301
Os 2a 0.239 0.500 0.291
Os 2a 0.014 0.500 0.419
Os 2a 0.392 0.500 0.649
Os 2a 0.484 0.000 0.581
Os 2a 0.453 0.500 0.659
Os 2a 0.422 0.000 0.571
Os 2a 0.269 0.500 0.630
Os 2a 0.361 0.000 0.561
Os 2a 0.330 0.500 0.640
Os 2a 0.299 0.000 0.551
Os 2a 0.238 0.000 0.537
Os 2a 0.014 0.000 0.669
Os 2a 0.392 0.000 0.899
Os 2a 0.484 0.500 0.831
Os 2a 0.453 0.000 0.909
Os 2a 0.422 0.500 0.821
Os 2a 0.269 0.000 0.880
Os 2a 0.361 0.500 0.811
Os 2a 0.330 0.000 0.890
Os 2a 0.299 0.500 0.802
Os 2a 0.014 0.500 0.919
Os has 12 neighbours at 2.62–2.78 Å; Pd has 12 neighbours at 2.67–2.79 Å.
Volume 14.22 Å³/atom. Energy +15.7 meV/atom.

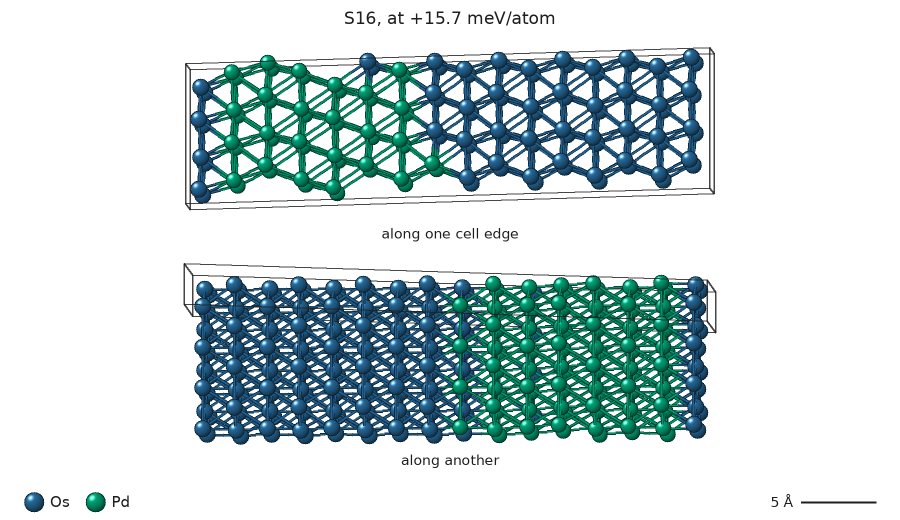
S16, at +15.7 meV/atom, seen along one cell edge (above) and along another (below), with its smallest cell outlined.

S17, with 16 atoms in the cell that was calculated:
Cm; a 4.735, b 2.734, c 35.236, α 90.0, β 92.6, γ 90.0
Pd 2a 0.240 0.000 0.718
Pd 2a 0.031 0.500 0.589
Pd 2a 0.386 0.500 0.654
Pd 2a 0.095 0.500 0.782
Pd 2a 0.450 0.500 0.847
Pd 2a 0.139 0.500 0.912
Os 2a 0.409 0.000 0.220
Os 2a 0.180 0.500 0.035
Os 2a 0.368 0.000 0.098
Os 2a 0.222 0.500 0.159
Os 2a 0.490 0.000 0.466
Os 2a 0.262 0.500 0.282
Os 2a 0.449 0.000 0.343
Os 2a 0.303 0.500 0.405
Os 2a 0.344 0.500 0.526
Os 2a 0.493 0.500 0.974
Os has 12 neighbours at 2.63–2.73 Å; Pd has 12 neighbours at 2.72–2.78 Å.
Volume 14.24 Å³/atom. Energy +15.8 meV/atom.

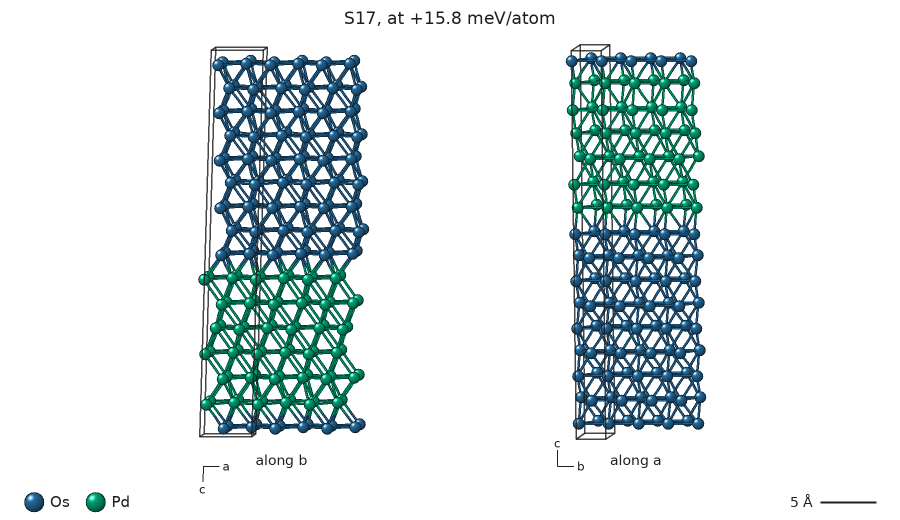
S17, at +15.8 meV/atom, seen along b (left) and along a (right), with its conventional cell outlined.

S18, with 16 atoms in the cell that was calculated:
R-3m; a 2.737, b 2.737, c 105.232, α 90.0, β 90.0, γ 120.0
Pd 6c 0.667 0.333 0.178
Pd 6c 0.000 0.000 0.032
Pd 6c 0.667 0.333 0.011
Os 6c 0.333 0.667 0.199
Os 6c 0.667 0.333 0.260
Os 6c 0.333 0.667 0.239
Os 6c 0.667 0.333 0.219
Os 6c 0.333 0.667 0.053
Os has 12 neighbours at 2.63–2.74 Å; Pd has 12 neighbours at 2.72–2.78 Å.
Volume 14.22 Å³/atom. Energy +16.3 meV/atom.

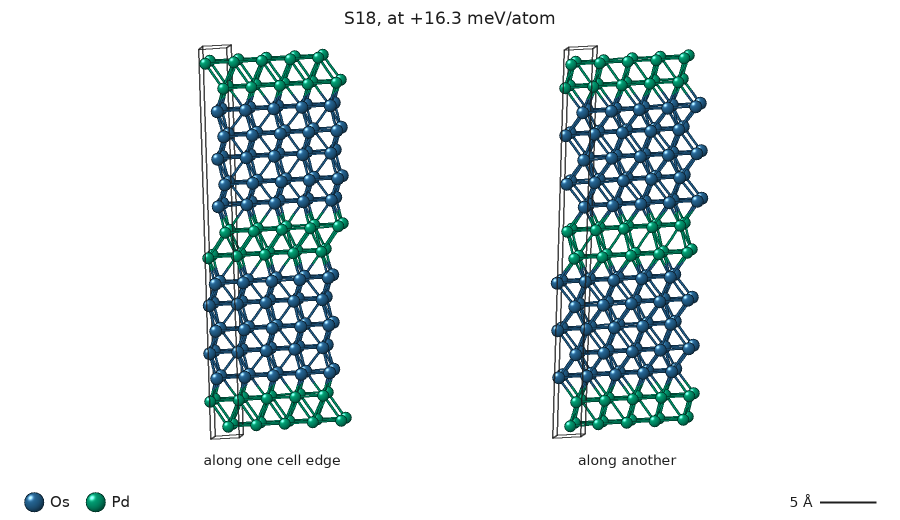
S18, at +16.3 meV/atom, seen along one cell edge (left) and along another (right), with its smallest cell outlined.

S19, with 8 atoms in the cell that was calculated:
P-6m2; a 2.736, b 2.736, c 17.542, α 90.0, β 90.0, γ 120.0
Pd 2i 0.667 0.333 0.870
Pd 1c 0.333 0.667 0.000
Os 1b 0.000 0.000 0.500
Os 2i 0.667 0.333 0.624
Os 2g 0.000 0.000 0.744
Os has 12 neighbours at 2.63–2.74 Å; Pd has 12 neighbours at 2.72–2.77 Å.
Volume 14.22 Å³/atom. Energy +16.3 meV/atom.

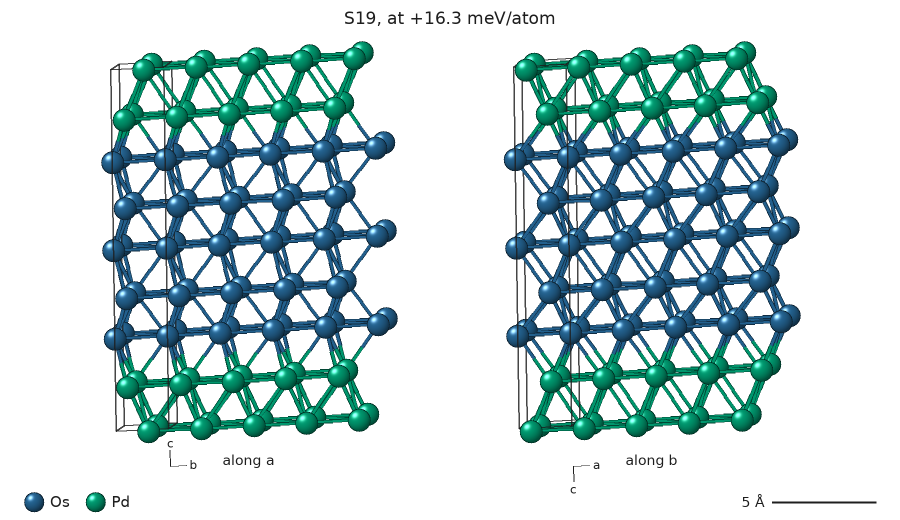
S19, at +16.3 meV/atom, seen along a (left) and along b (right), with its conventional cell outlined.

S20, with 8 atoms in the cell that was calculated:
R3m; a 2.736, b 2.736, c 52.630, α 90.0, β 90.0, γ 120.0
Pd 3a 0.333 0.667 0.105
Pd 3a 0.000 0.000 0.062
Pd 3a 0.667 0.333 0.019
Os 3a 0.000 0.000 0.229
Os 3a 0.333 0.667 0.187
Os 3a 0.000 0.000 0.147
Os 3a 0.333 0.667 0.270
Os 3a 0.000 0.000 0.310
Os has 12 neighbours at 2.63–2.74 Å; Pd has 12 neighbours at 2.72–2.78 Å.
Volume 14.22 Å³/atom. Energy +16.9 meV/atom.

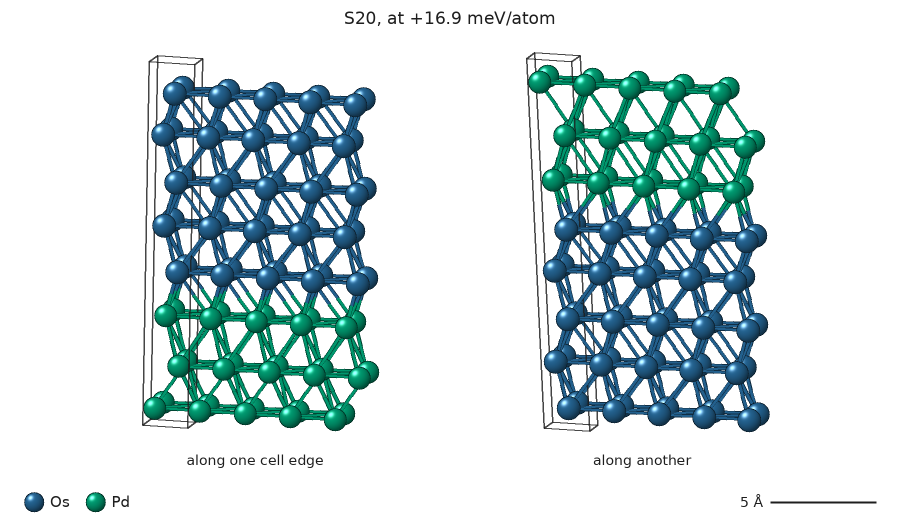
S20, at +16.9 meV/atom, seen along one cell edge (left) and along another (right), with its smallest cell outlined.

S21, with 16 atoms in the cell that was calculated:
R3m; a 2.731, b 2.731, c 105.831, α 90.0, β 90.0, γ 120.0
Pd 3a 0.667 0.333 0.141
Pd 3a 0.333 0.667 0.098
Pd 3a 0.000 0.000 0.119
Pd 3a 0.333 0.667 0.162
Pd 3a 0.000 0.000 0.183
Pd 3a 0.667 0.333 0.205
Os 3a 0.333 0.667 0.308
Os 3a 0.000 0.000 0.246
Os 3a 0.333 0.667 0.267
Os 3a 0.000 0.000 0.287
Os 3a 0.667 0.333 0.056
Os 3a 0.000 0.000 0.328
Os 3a 0.667 0.333 0.015
Os 3a 0.333 0.667 0.035
Os 3a 0.000 0.000 0.077
Os 3a 0.333 0.667 0.226
Os has 12 neighbours at 2.64–2.75 Å; Pd has 12 neighbours at 2.73–2.78 Å.
Volume 14.24 Å³/atom. Energy +17.1 meV/atom.

S22, with 16 atoms in the cell that was calculated:
R3m; a 2.736, b 2.736, c 105.337, α 90.0, β 90.0, γ 120.0
Pd 3a 0.333 0.667 0.171
Pd 3a 0.667 0.333 0.192
Pd 3a 0.000 0.000 0.214
Pd 3a 0.000 0.000 0.065
Pd 3a 0.000 0.000 0.149
Pd 3a 0.333 0.667 0.087
Os 3a 0.667 0.333 0.235
Os 3a 0.667 0.333 0.316
Os 3a 0.000 0.000 0.255
Os 3a 0.667 0.333 0.275
Os 3a 0.000 0.000 0.296
Os 3a 0.333 0.667 0.004
Os 3a 0.000 0.000 0.024
Os 3a 0.333 0.667 0.044
Os 3a 0.000 0.000 0.108
Os 3a 0.333 0.667 0.128
Os has 12 neighbours at 2.60–2.74 Å; Pd has 12 neighbours at 2.72–2.80 Å.
Volume 14.23 Å³/atom. Energy +18.1 meV/atom.

S23, with 16 atoms in the cell that was calculated:
R3m; a 2.732, b 2.732, c 105.701, α 90.0, β 90.0, γ 120.0
Pd 3a 0.333 0.667 0.222
Pd 3a 0.667 0.333 0.265
Pd 3a 0.000 0.000 0.243
Pd 3a 0.667 0.333 0.200
Pd 3a 0.000 0.000 0.179
Pd 3a 0.667 0.333 0.157
Os 3a 0.333 0.667 0.055
Os 3a 0.667 0.333 0.116
Os 3a 0.333 0.667 0.096
Os 3a 0.667 0.333 0.075
Os 3a 0.667 0.333 0.306
Os 3a 0.667 0.333 0.034
Os 3a 0.000 0.000 0.013
Os 3a 0.000 0.000 0.326
Os 3a 0.000 0.000 0.286
Os 3a 0.333 0.667 0.136
Os has 12 neighbours at 2.63–2.74 Å; Pd has 12 neighbours at 2.72–2.77 Å.
Volume 14.24 Å³/atom. Energy +18.5 meV/atom.

S24, with 64 atoms in the cell that was calculated:
Pm; a 4.739, b 2.736, c 70.257, α 90.0, β 91.3, γ 90.0
Pd 1a 0.861 0.000 0.579
Pd 1b 0.119 0.500 0.859
Pd 1b 0.764 0.500 0.795
Pd 1a 0.942 0.000 0.827
Pd 1b 0.796 0.500 0.891
Pd 1a 0.974 0.000 0.924
Pd 1b 0.818 0.500 0.956
Pd 1a 0.121 0.000 0.359
Pd 1a 0.766 0.000 0.295
Pd 1b 0.944 0.500 0.327
Pd 1a 0.799 0.000 0.392
Pd 1b 0.981 0.500 0.424
Pd 1a 0.823 0.000 0.456
Pd 1a 0.619 0.000 0.859
Pd 1a 0.264 0.000 0.795
Pd 1b 0.441 0.500 0.827
Pd 1a 0.296 0.000 0.891
Pd 1b 0.474 0.500 0.924
Pd 1a 0.318 0.000 0.956
Pd 1b 0.622 0.500 0.359
Pd 1b 0.266 0.500 0.295
Pd 1a 0.444 0.000 0.327
Pd 1b 0.300 0.500 0.391
Pd 1a 0.477 0.000 0.424
Os 1a 0.204 0.000 0.610
Os 1a 0.839 0.000 0.517
Os 1a 0.183 0.000 0.548
Os 1a 0.244 0.000 0.733
Os 1a 0.881 0.000 0.641
Os 1a 0.224 0.000 0.671
Os 1a 0.901 0.000 0.702
Os 1a 0.921 0.000 0.763
Os 1b 0.163 0.500 0.988
Os 1b 0.204 0.500 0.110
Os 1b 0.839 0.500 0.018
Os 1b 0.183 0.500 0.048
Os 1b 0.860 0.500 0.079
Os 1b 0.245 0.500 0.233
Os 1b 0.881 0.500 0.141
Os 1b 0.225 0.500 0.171
Os 1b 0.902 0.500 0.202
Os 1b 0.922 0.500 0.263
Os 1a 0.162 0.000 0.487
Os 1b 0.705 0.500 0.611
Os 1b 0.340 0.500 0.517
Os 1b 0.683 0.500 0.547
Os 1b 0.361 0.500 0.579
Os 1b 0.744 0.500 0.733
Os 1b 0.380 0.500 0.641
Os 1b 0.723 0.500 0.671
Os 1b 0.401 0.500 0.702
Os 1b 0.421 0.500 0.763
Os 1a 0.663 0.000 0.988
Os 1a 0.704 0.000 0.110
Os 1a 0.339 0.000 0.018
Os 1a 0.683 0.000 0.048
Os 1a 0.360 0.000 0.079
Os 1a 0.745 0.000 0.233
Os 1a 0.381 0.000 0.141
Os 1a 0.725 0.000 0.171
Os 1a 0.402 0.000 0.202
Os 1a 0.422 0.000 0.263
Os 1b 0.664 0.500 0.487
Os 1b 0.325 0.500 0.456
Os has 12 neighbours at 2.63–2.77 Å; Pd has 12 neighbours at 2.67–2.79 Å.
Volume 14.23 Å³/atom. Energy +18.8 meV/atom.

S25, with 64 atoms in the cell that was calculated:
Cm; a 70.447, b 2.734, c 9.478, α 90.0, β 93.8, γ 90.0
Pd 2a 0.078 0.000 0.559
Pd 2a 0.142 0.000 0.093
Pd 2a 0.046 0.500 0.459
Pd 2a 0.013 0.000 0.360
Pd 2a 0.481 0.000 0.427
Pd 2a 0.078 0.500 0.811
Pd 2a 0.142 0.500 0.344
Pd 2a 0.110 0.000 0.238
Pd 2a 0.046 0.000 0.710
Pd 2a 0.013 0.500 0.610
Pd 2a 0.481 0.500 0.677
Pd 2a 0.078 0.000 0.059
Pd 2a 0.142 0.000 0.593
Pd 2a 0.110 0.500 0.492
Pd 2a 0.046 0.500 0.960
Pd 2a 0.013 0.000 0.859
Pd 2a 0.481 0.000 0.927
Pd 2a 0.078 0.500 0.310
Pd 2a 0.174 0.000 0.777
Pd 2a 0.142 0.500 0.847
Pd 2a 0.110 0.000 0.746
Pd 2a 0.046 0.000 0.209
Pd 2a 0.013 0.500 0.110
Pd 2a 0.481 0.500 0.177
Os 2a 0.327 0.000 0.185
Os 2a 0.419 0.000 0.397
Os 2a 0.389 0.500 0.465
Os 2a 0.358 0.000 0.367
Os 2a 0.204 0.000 0.124
Os 2a 0.297 0.500 0.087
Os 2a 0.266 0.000 0.155
Os 2a 0.235 0.500 0.057
Os 2a 0.174 0.500 0.030
Os 2a 0.110 0.500 0.991
Os 2a 0.449 0.500 0.495
Os 2a 0.327 0.500 0.435
Os 2a 0.419 0.500 0.647
Os 2a 0.389 0.000 0.715
Os 2a 0.358 0.500 0.617
Os 2a 0.204 0.500 0.374
Os 2a 0.296 0.000 0.337
Os 2a 0.266 0.500 0.405
Os 2a 0.235 0.000 0.306
Os 2a 0.174 0.000 0.276
Os 2a 0.449 0.000 0.745
Os 2a 0.327 0.000 0.685
Os 2a 0.419 0.000 0.897
Os 2a 0.389 0.500 0.965
Os 2a 0.358 0.000 0.867
Os 2a 0.204 0.000 0.625
Os 2a 0.297 0.500 0.587
Os 2a 0.266 0.000 0.655
Os 2a 0.235 0.500 0.556
Os 2a 0.174 0.500 0.522
Os 2a 0.449 0.500 0.995
Os 2a 0.327 0.500 0.935
Os 2a 0.419 0.500 0.147
Os 2a 0.389 0.000 0.215
Os 2a 0.358 0.500 0.117
Os 2a 0.205 0.500 0.875
Os 2a 0.296 0.000 0.837
Os 2a 0.266 0.500 0.905
Os 2a 0.235 0.000 0.807
Os 2a 0.449 0.000 0.245
Os has 12 neighbours at 2.62–2.78 Å; Pd has 12 neighbours at 2.67–2.79 Å.
Volume 14.23 Å³/atom. Energy +19.1 meV/atom.

S26, with 16 atoms in the cell that was calculated:
Cm; a 4.737, b 2.735, c 35.189, α 90.0, β 92.6, γ 90.0
Pd 2a 0.166 0.000 0.490
Pd 2a 0.978 0.500 0.425
Pd 2a 0.791 0.000 0.361
Pd 2a 0.939 0.000 0.806
Pd 2a 0.855 0.000 0.555
Pd 2a 0.250 0.000 0.740
Os 2a 0.103 0.000 0.297
Os 2a 0.022 0.000 0.052
Os 2a 0.917 0.500 0.237
Os 2a 0.063 0.000 0.175
Os 2a 0.876 0.500 0.113
Os 2a 0.335 0.000 0.991
Os 2a 0.981 0.000 0.929
Os 2a 0.294 0.000 0.869
Os 2a 0.896 0.000 0.677
Os 2a 0.209 0.000 0.618
Os has 12 neighbours at 2.60–2.75 Å; Pd has 12 neighbours at 2.72–2.80 Å.
Volume 14.23 Å³/atom. Energy +19.2 meV/atom.

S27, with 16 atoms in the cell that was calculated:
P3m1; a 2.736, b 2.736, c 35.104, α 90.0, β 90.0, γ 120.0
Pd 1b 0.333 0.667 0.999
Pd 1a 0.000 0.000 0.064
Pd 1a 0.000 0.000 0.434
Pd 1b 0.333 0.667 0.499
Pd 1c 0.667 0.333 0.563
Pd 1b 0.333 0.667 0.629
Os 1c 0.667 0.333 0.935
Os 1b 0.333 0.667 0.752
Os 1c 0.667 0.333 0.814
Os 1b 0.333 0.667 0.876
Os 1a 0.000 0.000 0.187
Os 1c 0.667 0.333 0.127
Os 1c 0.667 0.333 0.249
Os 1a 0.000 0.000 0.311
Os 1c 0.667 0.333 0.371
Os 1c 0.667 0.333 0.692
Os has 12 neighbours at 2.63–2.74 Å; Pd has 12 neighbours at 2.72–2.78 Å.
Volume 14.22 Å³/atom. Energy +19.2 meV/atom.

S28, with 16 atoms in the cell that was calculated:
R3m; a 2.735, b 2.735, c 105.467, α 90.0, β 90.0, γ 120.0
Pd 3a 0.000 0.000 0.370
Pd 3a 0.333 0.667 0.392
Pd 3a 0.667 0.333 0.577
Pd 3a 0.000 0.000 0.599
Pd 3a 0.333 0.667 0.620
Pd 3a 0.000 0.000 0.642
Os 3a 0.000 0.000 0.413
Os 3a 0.333 0.667 0.349
Os 3a 0.000 0.000 0.495
Os 3a 0.333 0.667 0.433
Os 3a 0.000 0.000 0.454
Os 3a 0.333 0.667 0.474
Os 3a 0.333 0.667 0.515
Os 3a 0.000 0.000 0.536
Os 3a 0.333 0.667 0.556
Os 3a 0.667 0.333 0.663
Os has 12 neighbours at 2.60–2.75 Å; Pd has 12 neighbours at 2.72–2.80 Å.
Volume 14.23 Å³/atom. Energy +19.2 meV/atom.

S29, with 16 atoms in the cell that was calculated:
R3m; a 2.734, b 2.734, c 105.405, α 90.0, β 90.0, γ 120.0
Pd 3a 0.000 0.000 0.528
Pd 3a 0.333 0.667 0.506
Pd 3a 0.667 0.333 0.484
Pd 3a 0.333 0.667 0.340
Pd 3a 0.667 0.333 0.652
Pd 3a 0.333 0.667 0.630
Os 3a 0.333 0.667 0.589
Os 3a 0.000 0.000 0.569
Os 3a 0.333 0.667 0.549
Os 3a 0.667 0.333 0.443
Os 3a 0.000 0.000 0.463
Os 3a 0.667 0.333 0.362
Os 3a 0.000 0.000 0.423
Os 3a 0.667 0.333 0.402
Os 3a 0.000 0.000 0.382
Os 3a 0.000 0.000 0.609
Os has 12 neighbours at 2.63–2.75 Å; Pd has 12 neighbours at 2.72–2.78 Å.
Volume 14.22 Å³/atom. Energy +19.3 meV/atom.

S30, with 8 atoms in the cell that was calculated:
R3m; a 2.733, b 2.733, c 52.758, α 90.0, β 90.0, γ 120.0
Pd 3a 0.000 0.000 0.250
Pd 3a 0.667 0.333 0.293
Pd 3a 0.667 0.333 0.003
Os 3a 0.333 0.667 0.126
Os 3a 0.667 0.333 0.167
Os 3a 0.333 0.667 0.207
Os 3a 0.667 0.333 0.084
Os 3a 0.333 0.667 0.045
Os has 12 neighbours at 2.63–2.75 Å; Pd has 12 neighbours at 2.72–2.77 Å.
Volume 14.22 Å³/atom. Energy +19.5 meV/atom.

S31, with 16 atoms in the cell that was calculated:
R3m; a 2.731, b 2.731, c 105.791, α 90.0, β 90.0, γ 120.0
Pd 3a 0.333 0.667 0.250
Pd 3a 0.000 0.000 0.208
Pd 3a 0.667 0.333 0.229
Pd 3a 0.000 0.000 0.272
Pd 3a 0.667 0.333 0.293
Pd 3a 0.000 0.000 0.315
Os 3a 0.667 0.333 0.084
Os 3a 0.333 0.667 0.022
Os 3a 0.667 0.333 0.043
Os 3a 0.000 0.000 0.064
Os 3a 0.667 0.333 0.166
Os 3a 0.000 0.000 0.104
Os 3a 0.667 0.333 0.125
Os 3a 0.333 0.667 0.146
Os 3a 0.333 0.667 0.186
Os 3a 0.667 0.333 0.002
Os has 12 neighbours at 2.62–2.75 Å; Pd has 12 neighbours at 2.72–2.77 Å.
Volume 14.24 Å³/atom. Energy +19.5 meV/atom.

S32, with 16 atoms in the cell that was calculated:
P-6m2; a 2.736, b 2.736, c 35.111, α 90.0, β 90.0, γ 120.0
Pd 2i 0.667 0.333 0.935
Pd 1a 0.000 0.000 0.000
Pd 2i 0.667 0.333 0.435
Pd 1d 0.333 0.667 0.500
Os 2g 0.000 0.000 0.750
Os 2i 0.667 0.333 0.812
Os 2g 0.000 0.000 0.872
Os 2i 0.667 0.333 0.312
Os 2g 0.000 0.000 0.372
Os has 12 neighbours at 2.63–2.74 Å; Pd has 12 neighbours at 2.72–2.78 Å.
Volume 14.23 Å³/atom. Energy +19.5 meV/atom.

S33, with 64 atoms in the cell that was calculated:
Cm; a 70.771, b 2.735, c 9.468, α 90.0, β 96.4, γ 90.0
Pd 2a 0.657 0.500 0.786
Pd 2a 0.722 0.500 0.007
Pd 2a 0.689 0.500 0.646
Pd 2a 0.625 0.500 0.927
Pd 2a 0.593 0.500 0.566
Pd 2a 0.561 0.500 0.876
Pd 2a 0.657 0.000 0.537
Pd 2a 0.722 0.000 0.756
Pd 2a 0.689 0.000 0.396
Pd 2a 0.625 0.000 0.676
Pd 2a 0.593 0.000 0.315
Pd 2a 0.561 0.000 0.622
Pd 2a 0.784 0.500 0.224
Pd 2a 0.657 0.500 0.286
Pd 2a 0.722 0.500 0.506
Pd 2a 0.689 0.500 0.146
Pd 2a 0.625 0.500 0.426
Pd 2a 0.592 0.500 0.067
Pd 2a 0.561 0.500 0.369
Pd 2a 0.657 0.000 0.036
Pd 2a 0.721 0.000 0.257
Pd 2a 0.689 0.000 0.896
Pd 2a 0.625 0.000 0.176
Pd 2a 0.593 0.000 0.815
Os 2a 0.907 0.500 0.828
Os 2a 0.999 0.500 0.071
Os 2a 0.968 0.500 0.879
Os 2a 0.938 0.500 0.020
Os 2a 0.784 0.500 0.725
Os 2a 0.876 0.500 0.969
Os 2a 0.845 0.500 0.777
Os 2a 0.815 0.500 0.917
Os 2a 0.754 0.500 0.867
Os 2a 0.529 0.500 0.680
Os 2a 0.907 0.000 0.578
Os 2a 0.999 0.000 0.822
Os 2a 0.968 0.000 0.629
Os 2a 0.938 0.000 0.770
Os 2a 0.784 0.000 0.477
Os 2a 0.876 0.000 0.719
Os 2a 0.845 0.000 0.527
Os 2a 0.815 0.000 0.668
Os 2a 0.754 0.000 0.616
Os 2a 0.529 0.000 0.430
Os 2a 0.907 0.500 0.328
Os 2a 0.999 0.500 0.571
Os 2a 0.968 0.500 0.379
Os 2a 0.938 0.500 0.520
Os 2a 0.876 0.500 0.469
Os 2a 0.846 0.500 0.276
Os 2a 0.815 0.500 0.418
Os 2a 0.753 0.500 0.369
Os 2a 0.530 0.500 0.181
Os 2a 0.907 0.000 0.078
Os 2a 0.999 0.000 0.321
Os 2a 0.969 0.000 0.129
Os 2a 0.938 0.000 0.270
Os 2a 0.784 0.000 0.973
Os 2a 0.876 0.000 0.219
Os 2a 0.846 0.000 0.026
Os 2a 0.815 0.000 0.168
Os 2a 0.753 0.000 0.114
Os 2a 0.529 0.000 0.929
Os 2a 0.560 0.000 0.121
Os has 12 neighbours at 2.63–2.79 Å; Pd has 12 neighbours at 2.67–2.79 Å.
Volume 14.23 Å³/atom. Energy +19.6 meV/atom.

S34, with 32 atoms in the cell that was calculated:
Cm; a 4.734, b 2.733, c 70.394, α 90.0, β 91.3, γ 90.0
Pd 2a 0.680 0.000 0.018
Pd 2a 0.794 0.000 0.360
Pd 2a 0.106 0.000 0.296
Pd 2a 0.950 0.500 0.328
Pd 2a 0.139 0.000 0.392
Pd 2a 0.818 0.000 0.425
Pd 2a 0.296 0.000 0.859
Pd 2a 0.110 0.500 0.794
Pd 2a 0.953 0.000 0.826
Pd 2a 0.139 0.500 0.891
Pd 2a 0.983 0.000 0.923
Pd 2a 0.160 0.500 0.955
Os 2a 0.878 0.500 0.111
Os 2a 0.857 0.500 0.050
Os 2a 0.701 0.000 0.080
Os 2a 0.919 0.500 0.234
Os 2a 0.721 0.000 0.141
Os 2a 0.898 0.500 0.172
Os 2a 0.742 0.000 0.203
Os 2a 0.762 0.000 0.264
Os 2a 0.840 0.000 0.486
Os 2a 0.163 0.000 0.456
Os 2a 0.882 0.000 0.609
Os 2a 0.184 0.000 0.517
Os 2a 0.861 0.000 0.548
Os 2a 0.205 0.000 0.579
Os 2a 0.923 0.000 0.732
Os 2a 0.225 0.000 0.640
Os 2a 0.902 0.000 0.671
Os 2a 0.246 0.000 0.701
Os 2a 0.266 0.000 0.762
Os 2a 0.336 0.000 0.986
Os has 12 neighbours at 2.63–2.77 Å; Pd has 12 neighbours at 2.68–2.78 Å.
Volume 14.23 Å³/atom. Energy +19.9 meV/atom.

S35, with 16 atoms in the cell that was calculated:
R3m; a 2.730, b 2.730, c 105.931, α 90.0, β 90.0, γ 120.0
Pd 3a 0.667 0.333 0.230
Pd 3a 0.000 0.000 0.187
Pd 3a 0.333 0.667 0.208
Pd 3a 0.000 0.000 0.251
Pd 3a 0.333 0.667 0.272
Pd 3a 0.000 0.000 0.294
Os 3a 0.667 0.333 0.063
Os 3a 0.000 0.000 0.002
Os 3a 0.667 0.333 0.022
Os 3a 0.000 0.000 0.043
Os 3a 0.667 0.333 0.145
Os 3a 0.000 0.000 0.084
Os 3a 0.667 0.333 0.104
Os 3a 0.000 0.000 0.124
Os 3a 0.333 0.667 0.166
Os 3a 0.333 0.667 0.315
Os has 12 neighbours at 2.64–2.75 Å; Pd has 12 neighbours at 2.73–2.78 Å.
Volume 14.24 Å³/atom. Energy +20.4 meV/atom.

S36, with 16 atoms in the cell that was calculated:
R3m; a 2.734, b 2.734, c 105.438, α 90.0, β 90.0, γ 120.0
Pd 3a 0.333 0.667 0.016
Pd 3a 0.000 0.000 0.037
Pd 3a 0.333 0.667 0.161
Pd 3a 0.000 0.000 0.183
Pd 3a 0.667 0.333 0.204
Pd 3a 0.000 0.000 0.226
Os 3a 0.333 0.667 0.328
Os 3a 0.000 0.000 0.267
Os 3a 0.333 0.667 0.287
Os 3a 0.000 0.000 0.308
Os 3a 0.000 0.000 0.078
Os 3a 0.667 0.333 0.058
Os 3a 0.667 0.333 0.099
Os 3a 0.000 0.000 0.120
Os 3a 0.667 0.333 0.140
Os 3a 0.333 0.667 0.247
Os has 12 neighbours at 2.63–2.75 Å; Pd has 12 neighbours at 2.72–2.78 Å.
Volume 14.22 Å³/atom. Energy +20.5 meV/atom.

S37, with 16 atoms in the cell that was calculated:
R3m; a 2.734, b 2.734, c 105.510, α 90.0, β 90.0, γ 120.0
Pd 3a 0.333 0.667 0.153
Pd 3a 0.000 0.000 0.131
Pd 3a 0.667 0.333 0.110
Pd 3a 0.667 0.333 0.258
Pd 3a 0.667 0.333 0.174
Pd 3a 0.000 0.000 0.237
Os 3a 0.000 0.000 0.089
Os 3a 0.000 0.000 0.007
Os 3a 0.667 0.333 0.069
Os 3a 0.000 0.000 0.048
Os 3a 0.667 0.333 0.028
Os 3a 0.333 0.667 0.320
Os 3a 0.667 0.333 0.299
Os 3a 0.333 0.667 0.279
Os 3a 0.667 0.333 0.215
Os 3a 0.333 0.667 0.195
Os has 12 neighbours at 2.60–2.77 Å; Pd has 12 neighbours at 2.72–2.79 Å.
Volume 14.23 Å³/atom. Energy +20.6 meV/atom.

S38, with 16 atoms in the cell that was calculated:
R3m; a 2.734, b 2.734, c 105.544, α 90.0, β 90.0, γ 120.0
Pd 3a 0.333 0.667 0.093
Pd 3a 0.667 0.333 0.071
Pd 3a 0.000 0.000 0.258
Pd 3a 0.333 0.667 0.279
Pd 3a 0.667 0.333 0.301
Pd 3a 0.333 0.667 0.322
Os 3a 0.667 0.333 0.030
Os 3a 0.333 0.667 0.050
Os 3a 0.333 0.667 0.175
Os 3a 0.667 0.333 0.114
Os 3a 0.333 0.667 0.134
Os 3a 0.667 0.333 0.155
Os 3a 0.667 0.333 0.196
Os 3a 0.333 0.667 0.216
Os 3a 0.667 0.333 0.236
Os 3a 0.333 0.667 0.010
Os has 12 neighbours at 2.63–2.75 Å; Pd has 12 neighbours at 2.73–2.80 Å.
Volume 14.23 Å³/atom. Energy +20.8 meV/atom.

The lowest state's formation energy from the elements is 0.021 eV per atom. It lies at +20.6 meV/atom against the lowest mixture of the competing phases that were tried. At 0 K in this potential, Os5Pd3 is unstable against decomposition into Pd and Os. In this potential, at 100, 200, 300, 450, 600, 750 and 900 K Os5Pd3 is unstable, and would split into Os and Pd.
